# Permittivity and Born charges: MnSnN6O18, polymorph S1

The nominal charges in MnSnN6O18 are Mn +4, Sn +2, N +5 and O -2.

## The electrons' response

A steady field polarises the electrons while the nuclei stay where they are. Density-functional perturbation theory gives that response, local fields included, here in HSE06 in our DFT code, starting from a mesh of 3×2×2 k-points. The cell is the one that was relaxed for the vibrations, in r²SCAN+rVV10 with a Hubbard U of 3.92 eV on Mn, and the axes are its Cartesian ones. The gap in this run is 3.83 eV.

It printed the following, with the sites numbered from 0 in the order N1, N2, N3, N4, N5, N6, O1, O2, O3, O4, O5, O6, O7, O8, O9, O10, O11, O12, O13, O14, O15, O16, O17, O18, Mn1, Sn1.

```
  ε∞ (high-frequency dielectric tensor):
        2.968591    -0.000000     0.000000
        0.000000     2.968591    -0.000000
        0.000000    -0.000000     2.123690
  Born effective charges Z* (e; rows j = field, columns β = displacement):
    site 0:
         3.14152    0.14303   -0.05783
        -0.69094    2.84952    0.12882
        -0.76998    0.14485    0.32350
    site 1:
         3.46359    0.17421    0.12340
        -0.64909    2.63221   -0.08709
         0.75526    0.09061    0.32644
    site 2:
         2.63443    0.17037    0.01372
        -0.65293    3.46138    0.15041
        -0.45611    0.60877    0.32644
    site 3:
         3.15977    0.68040    0.14047
        -0.15357    2.83127   -0.01433
         0.51043    0.59439    0.32350
    site 4:
         3.04569    0.89037   -0.13712
         0.06707    3.05012   -0.06332
        -0.29916   -0.69938    0.32644
    site 5:
         2.68527    0.42752   -0.08265
        -0.40644    3.30577   -0.11449
         0.25954   -0.73925    0.32350
    site 6:
        -0.65429   -0.05779    0.03222
         0.19683   -1.54690   -0.11735
         0.14166   -0.11454   -0.17817
    site 7:
        -1.90932   -0.35823    0.28606
        -0.27232   -0.92609   -0.03891
         0.44672    0.02937   -0.50216
    site 8:
        -1.44493    0.54043   -0.10933
         0.62634   -1.39048    0.26719
        -0.24879    0.37218   -0.50216
    site 9:
        -1.40052    0.24275    0.05911
         0.27465   -0.78561   -0.00464
         0.11630    0.08865   -0.18205
    site 10:
        -1.38396    0.22444   -0.11774
         0.47906   -0.81724    0.03078
        -0.17002   -0.06541   -0.17817
    site 11:
        -1.16338   -0.41156   -0.03357
        -0.37966   -1.02275   -0.04887
         0.01863   -0.14505   -0.18205
    site 12:
        -2.10446   -0.71273    0.40377
        -0.57140   -1.03276    0.11099
         0.45588    0.22774   -0.49173
    site 13:
        -0.89886   -0.31107   -0.17673
        -0.22516   -1.93654   -0.22828
        -0.19792   -0.40155   -0.50216
    site 14:
        -1.85673    0.71443   -0.29801
         0.85576   -1.28049    0.29418
        -0.42517    0.28094   -0.49173
    site 15:
        -1.26354   -0.54858    0.08552
        -0.29396   -0.93766    0.08658
         0.02836    0.17995   -0.17817
    site 16:
        -2.27150   -0.53778   -0.35772
        -0.24598   -0.89711    0.01732
        -0.58261   -0.14104   -0.68496
    site 17:
        -1.58008    0.64516    0.16386
         0.93696   -1.58853   -0.31845
         0.41345   -0.43404   -0.68496
    site 18:
        -2.32986   -0.62897   -0.39534
        -0.51923   -0.97840   -0.07679
        -0.62390   -0.22470   -0.67957
    site 19:
        -1.81345    0.81738    0.26418
         0.92712   -1.49481   -0.30398
         0.50655   -0.42796   -0.67957
    site 20:
        -0.90133   -0.54509    0.19386
        -0.25329   -2.26728    0.30114
         0.16916    0.57508   -0.68496
    site 21:
        -0.74464   -0.21369   -0.10576
        -0.07237   -2.39258   -0.40517
        -0.03071   -0.50868   -0.49173
    site 22:
        -0.71530    0.12096   -0.02554
         0.15286   -1.47083    0.05351
        -0.13493    0.05639   -0.18205
    site 23:
        -0.81908   -0.35302    0.13117
        -0.24328   -2.48917    0.38077
         0.11735    0.65266   -0.67957
    site 24:
         2.75676   -0.43387   -0.00000
         0.43387    2.75676    0.00000
         0.00000    0.00000    2.33174
    site 25:
         4.36821   -0.67907   -0.00000
         0.67907    4.36821    0.00000
         0.00000    0.00000    3.87442
  Z* charge neutrality: 9.124e-5 e pre-enforcement
```

The principal values of the electronic permittivity ε∞ are 2.124, 2.969 and 2.969, with a mean of 2.687. Their square roots, 1.457, 1.723 and 1.723, are the refractive indices well below the gap and above the vibrations.

The log of the vibrations tells of the spins and the U.

With spin, this code has no perturbation theory for an electric field in r²SCAN, so that is in the hybrid HSE06, without a U, on the same structure and in the same spin order.

## Born charges

A Born charge Z*(αβ) is the dipole along α that appears for each Å that the atom moves along β, which is also the force along β in a field along α. The charges have to sum to zero over the cell. Our DFT code's raw ones missed that by 9.1e-05 e, which it took off itself. The printed tensors come to the following in e, for one atom of each site:

| Site | Atoms | Mean | Principal values of the symmetric part |
| --- | --- | --- | --- |
| N1 | 3 | 2.105 | 0.26 2.69 3.37 |
| N2 | 3 | 2.141 | 0.27 2.57 3.58 |
| O1 | 3 | -0.793 | -1.56 -0.66 -0.16 |
| O2 | 3 | -1.113 | -2.08 -0.86 -0.40 |
| O4 | 3 | -0.789 | -1.50 -0.70 -0.17 |
| O7 | 3 | -1.210 | -2.51 -0.73 -0.38 |
| O11 | 3 | -1.285 | -2.50 -0.81 -0.55 |
| O13 | 3 | -1.329 | -2.68 -0.77 -0.53 |
| Mn1 | 1 | 2.615 | 2.33 2.76 2.76 |
| Sn1 | 1 | 4.204 | 3.87 4.37 4.37 |

The mean Born charges are +2.12 on N (nominally +5), -1.09 on O (nominally -2), +2.62 on Mn (nominally +4) and +4.20 on Sn (nominally +2). A Born charge differs from the ion's own charge because electrons shift along the bonds as their lengths change. The nominal charges are only those assumed for the formula, and needn't be the ions' own.

## The lattice's part

In a slow field the ions move too, along the modes that were calculated for the vibrations at Γ. A mode with the mass-weighted eigenvector e has the dipole p(α) = Σ Z*(αβ) e(β)/√m, summed over the atoms, and adds 4π(e²/4πε₀) p(α) p(β)/(V ω²) to the permittivity, where e²/4πε₀ = 14.400 eV Å.

For the mode that adds most, at 195 cm⁻¹ (E), |p|² is 0.20533 e²/amu, summed over its partners, ω² is 0.13974 eV/Å²/amu and V is 297.61 Å³. So it adds 4π × 14.400 × 0.20533/(297.61 × 0.13974) = 0.893 to the trace, or 0.298 to the mean. All the real modes that carry a dipole follow.

| cm⁻¹ | Symmetry | Dipole p (e/√amu) | Δε xx | yy | zz | yz | xz | xy | Mean |
| --- | --- | --- | --- | --- | --- | --- | --- | --- | --- |
| 69.5 | E | -0.0282 0.0104 0.0000; -0.0104 -0.0282 0.0000 | 0.031 | 0.031 | 0.000 | 0.000 | 0.000 | 0.000 | 0.021 |
| 76.4 | A | 0.0000 0.0000 0.1477 | 0.000 | 0.000 | 0.619 | 0.000 | 0.000 | 0.000 | 0.206 |
| 77.7 | E | -0.0028 0.0380 0.0000; 0.0380 0.0028 0.0000 | 0.040 | 0.040 | 0.000 | 0.000 | 0.000 | 0.000 | 0.026 |
| 88.8 | A | 0.0000 0.0000 0.0583 | 0.000 | 0.000 | 0.071 | 0.000 | 0.000 | 0.000 | 0.024 |
| 107.2 | A | 0.0000 0.0000 0.0495 | 0.000 | 0.000 | 0.035 | 0.000 | 0.000 | 0.000 | 0.012 |
| 109.7 | E | 0.0064 0.0341 0.0000; -0.0341 0.0064 0.0000 | 0.017 | 0.017 | 0.000 | 0.000 | 0.000 | 0.000 | 0.011 |
| 118.9 | E | 0.0244 0.0160 0.0000; -0.0160 0.0244 0.0000 | 0.010 | 0.010 | 0.000 | 0.000 | 0.000 | 0.000 | 0.007 |
| 120.1 | A | 0.0000 0.0000 0.0594 | 0.000 | 0.000 | 0.040 | 0.000 | 0.000 | 0.000 | 0.013 |
| 132.8 | A | 0.0000 0.0000 0.2035 | 0.000 | 0.000 | 0.388 | 0.000 | 0.000 | 0.000 | 0.129 |
| 135.1 | E | 0.1222 -0.0382 0.0000; 0.0382 0.1222 0.0000 | 0.148 | 0.148 | 0.000 | 0.000 | 0.000 | 0.000 | 0.099 |
| 153.6 | A | 0.0000 0.0000 -0.1580 | 0.000 | 0.000 | 0.175 | 0.000 | 0.000 | 0.000 | 0.058 |
| 159.4 | E | -0.1656 0.0755 0.0000; -0.0755 -0.1656 0.0000 | 0.216 | 0.216 | 0.000 | 0.000 | 0.000 | 0.000 | 0.144 |
| 165.3 | A | 0.0000 0.0000 0.0879 | 0.000 | 0.000 | 0.047 | 0.000 | 0.000 | 0.000 | 0.016 |
| 173.2 | E | -0.1511 0.0222 0.0000; 0.0222 0.1511 0.0000 | 0.129 | 0.129 | 0.000 | 0.000 | 0.000 | 0.000 | 0.086 |
| 194.9 | E | 0.2701 0.1724 0.0000; -0.1724 0.2701 0.0000 | 0.447 | 0.447 | 0.000 | 0.000 | 0.000 | 0.000 | 0.298 |
| 205.8 | A | 0.0000 0.0000 -0.1384 | 0.000 | 0.000 | 0.075 | 0.000 | 0.000 | 0.000 | 0.025 |
| 208.1 | E | -0.1844 -0.1244 0.0000; -0.1244 0.1844 0.0000 | 0.189 | 0.189 | 0.000 | 0.000 | 0.000 | 0.000 | 0.126 |
| 223.9 | A | 0.0000 0.0000 -0.0028 | 0.000 | 0.000 | 0.000 | 0.000 | 0.000 | 0.000 | 0.000 |
| 227.4 | E | -0.0272 -0.1662 0.0000; -0.1662 0.0272 0.0000 | 0.091 | 0.091 | 0.000 | 0.000 | 0.000 | 0.000 | 0.060 |
| 261.0 | A | 0.0000 0.0000 0.3848 | 0.000 | 0.000 | 0.359 | 0.000 | 0.000 | 0.000 | 0.120 |
| 278.8 | E | -0.4130 -0.1320 0.0000; -0.1320 0.4130 0.0000 | 0.400 | 0.400 | 0.000 | 0.000 | 0.000 | 0.000 | 0.266 |
| 283.4 | A | 0.0000 0.0000 -0.2050 | 0.000 | 0.000 | 0.087 | 0.000 | 0.000 | 0.000 | 0.029 |
| 339.3 | E | 0.1900 0.0543 0.0000; -0.0543 0.1900 0.0000 | 0.056 | 0.056 | 0.000 | 0.000 | 0.000 | 0.000 | 0.037 |
| 364.5 | A | 0.0000 0.0000 -0.0053 | 0.000 | 0.000 | 0.000 | 0.000 | 0.000 | 0.000 | 0.000 |
| 372.3 | A | 0.0000 0.0000 0.3010 | 0.000 | 0.000 | 0.108 | 0.000 | 0.000 | 0.000 | 0.036 |
| 384.0 | E | -0.0590 -0.3663 0.0000; -0.3663 0.0590 0.0000 | 0.154 | 0.154 | 0.000 | 0.000 | 0.000 | 0.000 | 0.103 |
| 698.0 | A | 0.0000 0.0000 0.0560 | 0.000 | 0.000 | 0.001 | 0.000 | 0.000 | 0.000 | 0.000 |
| 704.5 | E | 0.2251 -0.1665 0.0000; 0.1665 0.2251 0.0000 | 0.026 | 0.026 | 0.000 | 0.000 | 0.000 | 0.000 | 0.017 |
| 705.1 | A | 0.0000 0.0000 -0.0120 | 0.000 | 0.000 | 0.000 | 0.000 | 0.000 | 0.000 | 0.000 |
| 710.0 | E | 0.0496 0.1493 0.0000; 0.1493 -0.0496 0.0000 | 0.008 | 0.008 | 0.000 | 0.000 | 0.000 | 0.000 | 0.005 |
| 726.8 | E | 0.1309 0.1282 0.0000; -0.1282 0.1309 0.0000 | 0.011 | 0.011 | 0.000 | 0.000 | 0.000 | 0.000 | 0.007 |
| 726.9 | A | 0.0000 0.0000 0.1317 | 0.000 | 0.000 | 0.005 | 0.000 | 0.000 | 0.000 | 0.002 |
| 740.7 | A | 0.0000 0.0000 -0.0686 | 0.000 | 0.000 | 0.001 | 0.000 | 0.000 | 0.000 | 0.000 |
| 742.2 | E | 0.1850 0.0180 0.0000; -0.0180 0.1850 0.0000 | 0.010 | 0.010 | 0.000 | 0.000 | 0.000 | 0.000 | 0.007 |
| 797.1 | A | 0.0000 0.0000 -0.1910 | 0.000 | 0.000 | 0.009 | 0.000 | 0.000 | 0.000 | 0.003 |
| 797.6 | A | 0.0000 0.0000 -0.3319 | 0.000 | 0.000 | 0.029 | 0.000 | 0.000 | 0.000 | 0.010 |
| 799.2 | E | 0.0120 -0.0611 0.0000; 0.0611 0.0120 0.0000 | 0.001 | 0.001 | 0.000 | 0.000 | 0.000 | 0.000 | 0.001 |
| 800.1 | E | 0.0197 0.0469 0.0000; -0.0469 0.0197 0.0000 | 0.001 | 0.001 | 0.000 | 0.000 | 0.000 | 0.000 | 0.000 |
| 965.8 | E | -0.4154 -0.7784 0.0000; -0.7784 0.4154 0.0000 | 0.138 | 0.138 | 0.000 | 0.000 | 0.000 | 0.000 | 0.092 |
| 974.7 | A | 0.0000 0.0000 0.3923 | 0.000 | 0.000 | 0.027 | 0.000 | 0.000 | 0.000 | 0.009 |
| 994.5 | E | 0.2710 -0.8432 0.0000; 0.8432 0.2710 0.0000 | 0.131 | 0.131 | 0.000 | 0.000 | 0.000 | 0.000 | 0.087 |
| 1031.9 | A | 0.0000 0.0000 -0.1133 | 0.000 | 0.000 | 0.002 | 0.000 | 0.000 | 0.000 | 0.001 |
| 1241.9 | A | 0.0000 0.0000 0.5470 | 0.000 | 0.000 | 0.032 | 0.000 | 0.000 | 0.000 | 0.011 |
| 1243.3 | E | -0.4512 1.2377 0.0000; 1.2377 0.4512 0.0000 | 0.186 | 0.186 | 0.000 | 0.000 | 0.000 | 0.000 | 0.124 |
| 1262.2 | E | -0.4341 -0.9684 0.0000; -0.9684 0.4341 0.0000 | 0.117 | 0.117 | 0.000 | 0.000 | 0.000 | 0.000 | 0.078 |
| 1329.6 | A | 0.0000 0.0000 -0.0075 | 0.000 | 0.000 | 0.000 | 0.000 | 0.000 | 0.000 | 0.000 |
| 1591.6 | A | 0.0000 0.0000 -0.0745 | 0.000 | 0.000 | 0.000 | 0.000 | 0.000 | 0.000 | 0.000 |
| 1593.3 | E | -1.0701 -0.7741 0.0000; 0.7741 -1.0701 0.0000 | 0.114 | 0.114 | 0.000 | 0.000 | 0.000 | 0.000 | 0.076 |
| 1608.1 | E | -0.4459 -0.2482 0.0000; 0.2482 -0.4459 0.0000 | 0.017 | 0.017 | 0.000 | 0.000 | 0.000 | 0.000 | 0.011 |
| 1647.1 | A | 0.0000 0.0000 -0.0557 | 0.000 | 0.000 | 0.000 | 0.000 | 0.000 | 0.000 | 0.000 |

With ε∞, the static permittivity is:

```
5.654  0.000  0.000
0.000  5.654  0.000
0.000  0.000  4.235
```

Its principal values are 4.24, 5.65 and 5.65, with a mean of 5.18, of which the lattice gives 48%. It is the value at fixed cell shape, harmonic and at 0 K.

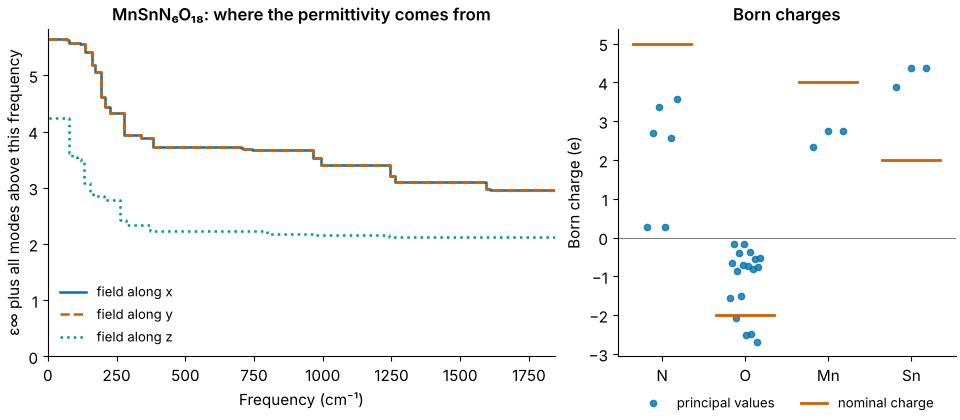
Left: the diagonal entries of the permittivity of polymorph S1 of MnSnN6O18, as ε∞ plus what each real polar mode adds, summed from the highest mode down, so that they reach the static values at zero frequency. Right: the three principal values of the Born charge of each site, by element.

## Longitudinal modes

A long longitudinal wave of polarisation carries its own field, which stiffens it. For a wave along the unit vector q, the dynamical matrix gains 4π(e²/4πε₀) (q·p)(q·p)′/(V q·ε∞·q) between any two polar modes. The table has the polar modes' frequencies in cm⁻¹, in order, without that field and for waves along each axis. A row needn't be one mode throughout, since the field mixes them.

| No field | q along x | q along y | q along z |
| --- | --- | --- | --- |
| 69.5 | 69.5 | 69.5 | 69.5 |
| 69.5 | 69.7 | 69.7 | 69.5 |
| 76.4 | 76.4 | 76.4 | 77.7 |
| 77.7 | 77.7 | 77.7 | 77.7 |
| 77.7 | 78.0 | 78.0 | 81.5 |
| 88.8 | 88.8 | 88.8 | 90.0 |
| 107.2 | 107.2 | 107.2 | 107.7 |
| 109.7 | 109.7 | 109.7 | 109.7 |
| 109.7 | 109.8 | 109.8 | 109.7 |
| 118.9 | 118.9 | 118.9 | 118.9 |
| 118.9 | 119.0 | 119.0 | 118.9 |
| 120.1 | 120.1 | 120.1 | 120.6 |
| 132.8 | 132.8 | 132.8 | 135.1 |
| 135.1 | 135.1 | 135.1 | 135.1 |
| 135.1 | 136.6 | 136.6 | 139.4 |
| 153.6 | 153.6 | 153.6 | 158.6 |
| 159.4 | 159.4 | 159.4 | 159.4 |
| 159.4 | 161.7 | 161.7 | 159.4 |
| 165.3 | 165.3 | 165.3 | 167.8 |
| 173.2 | 173.2 | 173.2 | 173.2 |
| 173.2 | 174.9 | 174.9 | 173.2 |
| 194.9 | 194.9 | 194.9 | 194.9 |
| 194.9 | 200.9 | 200.9 | 194.9 |
| 205.8 | 205.8 | 205.8 | 208.1 |
| 208.1 | 208.1 | 208.1 | 208.1 |
| 208.1 | 214.3 | 214.3 | 208.4 |
| 223.9 | 223.9 | 223.9 | 223.9 |
| 227.4 | 227.4 | 227.4 | 227.4 |
| 227.4 | 230.8 | 230.8 | 227.4 |
| 261.0 | 261.0 | 261.0 | 274.3 |
| 278.8 | 278.8 | 278.8 | 278.8 |
| 278.8 | 283.4 | 283.4 | 278.8 |
| 283.4 | 294.3 | 294.3 | 295.9 |
| 339.3 | 339.3 | 339.3 | 339.3 |
| 339.3 | 342.3 | 342.3 | 339.3 |
| 364.5 | 364.5 | 364.5 | 364.5 |
| 372.3 | 372.3 | 372.3 | 384.0 |
| 384.0 | 384.0 | 384.0 | 384.0 |
| 384.0 | 394.0 | 394.0 | 384.1 |
| 698.0 | 698.0 | 698.0 | 698.2 |
| 704.5 | 704.5 | 704.5 | 704.5 |
| 704.5 | 705.1 | 705.1 | 704.5 |
| 705.1 | 706.3 | 706.3 | 705.1 |
| 710.0 | 710.0 | 710.0 | 710.0 |
| 710.0 | 711.0 | 711.0 | 710.0 |
| 726.8 | 726.8 | 726.8 | 726.8 |
| 726.8 | 726.9 | 726.9 | 726.8 |
| 726.9 | 727.8 | 727.8 | 727.8 |
| 740.7 | 740.7 | 740.7 | 740.9 |
| 742.2 | 742.2 | 742.2 | 742.2 |
| 742.2 | 743.3 | 743.3 | 742.2 |
| 797.1 | 797.1 | 797.1 | 797.2 |
| 797.6 | 797.6 | 797.6 | 799.2 |
| 799.2 | 799.2 | 799.2 | 799.2 |
| 799.2 | 799.3 | 799.3 | 800.1 |
| 800.1 | 800.1 | 800.1 | 800.1 |
| 800.1 | 800.1 | 800.1 | 804.6 |
| 965.8 | 965.8 | 965.8 | 965.8 |
| 965.8 | 974.7 | 974.7 | 965.8 |
| 974.7 | 975.1 | 975.1 | 980.9 |
| 994.5 | 994.5 | 994.5 | 994.5 |
| 994.5 | 1018.5 | 1018.5 | 994.5 |
| 1031.9 | 1031.9 | 1031.9 | 1032.5 |
| 1241.9 | 1241.9 | 1241.9 | 1243.3 |
| 1243.3 | 1243.3 | 1243.3 | 1243.3 |
| 1243.3 | 1253.5 | 1253.5 | 1251.8 |
| 1262.2 | 1262.2 | 1262.2 | 1262.2 |
| 1262.2 | 1314.7 | 1314.7 | 1262.2 |
| 1329.6 | 1329.6 | 1329.6 | 1329.6 |
| 1591.6 | 1591.6 | 1591.6 | 1591.7 |
| 1593.3 | 1593.3 | 1593.3 | 1593.3 |
| 1593.3 | 1605.5 | 1605.5 | 1593.3 |
| 1608.1 | 1608.1 | 1608.1 | 1608.1 |
| 1608.1 | 1639.7 | 1639.7 | 1608.1 |
| 1647.1 | 1647.1 | 1647.1 | 1647.2 |

The Lyddane–Sachs–Teller relation checks the bookkeeping: the product of the squared frequencies with the field, over that without it, has to equal ε(0)/ε∞ along q. Along x the product is 1.904, and 5.654/2.969 = 1.904. Along y the product is 1.904, and 5.654/2.969 = 1.904. Along z the product is 1.994, and 4.235/2.124 = 1.994.

Over all directions the highest polar vibration reaches 1647 cm⁻¹, against 1647 without the field.

## Error bars

The response was calculated again on the same structure on a mesh of 4×3×3, to see how much rests on the k-points. That run printed:

```
  ε∞ (high-frequency dielectric tensor):
        2.972587    -0.000000     0.000000
        0.000000     2.972587    -0.000000
        0.000000    -0.000000     2.123861
  Born effective charges Z* (e; rows j = field, columns β = displacement):
    site 0:
         3.14190    0.14306   -0.05771
        -0.69123    2.84875    0.12868
        -0.77001    0.14486    0.32345
    site 1:
         3.46368    0.17455    0.12335
        -0.64900    2.63186   -0.08702
         0.75529    0.09066    0.32640
    site 2:
         2.63437    0.17020    0.01369
        -0.65336    3.46117    0.15033
        -0.45616    0.60877    0.32640
    site 3:
         3.15940    0.68112    0.14029
        -0.15316    2.83125   -0.01436
         0.51046    0.59442    0.32345
    site 4:
         3.04525    0.89058   -0.13703
         0.06703    3.05028   -0.06331
        -0.29913   -0.69943    0.32640
    site 5:
         2.68467    0.42725   -0.08258
        -0.40704    3.30598   -0.11431
         0.25956   -0.73928    0.32345
    site 6:
        -0.65442   -0.05769    0.03213
         0.19707   -1.54667   -0.11723
         0.14165   -0.11449   -0.17814
    site 7:
        -1.90925   -0.35834    0.28613
        -0.27208   -0.92588   -0.03891
         0.44670    0.02937   -0.50212
    site 8:
        -1.44470    0.54029   -0.10937
         0.62654   -1.39043    0.26725
        -0.24879    0.37217   -0.50212
    site 9:
        -1.40061    0.24272    0.05894
         0.27473   -0.78567   -0.00463
         0.11627    0.08865   -0.18203
    site 10:
        -1.38396    0.22413   -0.11759
         0.47889   -0.81713    0.03079
        -0.16998   -0.06543   -0.17814
    site 11:
        -1.16347   -0.41164   -0.03348
        -0.37963   -1.02281   -0.04873
         0.01864   -0.14502   -0.18203
    site 12:
        -2.10388   -0.71297    0.40391
        -0.57163   -1.03299    0.11099
         0.45586    0.22772   -0.49170
    site 13:
        -0.89874   -0.31134   -0.17676
        -0.22508   -1.93638   -0.22834
        -0.19792   -0.40154   -0.50212
    site 14:
        -1.85696    0.71418   -0.29808
         0.85553   -1.27991    0.29430
        -0.42514    0.28093   -0.49170
    site 15:
        -1.26326   -0.54858    0.08546
        -0.29382   -0.93783    0.08644
         0.02833    0.17992   -0.17814
    site 16:
        -2.27114   -0.53780   -0.35782
        -0.24575   -0.89720    0.01734
        -0.58258   -0.14110   -0.68496
    site 17:
        -1.57997    0.64479    0.16390
         0.93684   -1.58837   -0.31855
         0.41349   -0.43398   -0.68496
    site 18:
        -2.32942   -0.62909   -0.39552
        -0.51948   -0.97864   -0.07686
        -0.62389   -0.22476   -0.67960
    site 19:
        -1.81368    0.81724    0.26432
         0.92685   -1.49438   -0.30409
         0.50659   -0.42792   -0.67960
    site 20:
        -0.90140   -0.54507    0.19393
        -0.25302   -2.26694    0.30122
         0.16909    0.57508   -0.68496
    site 21:
        -0.74447   -0.21323   -0.10583
        -0.07189   -2.39240   -0.40529
        -0.03072   -0.50864   -0.49170
    site 22:
        -0.71534    0.12090   -0.02546
         0.15291   -1.47094    0.05336
        -0.13491    0.05637   -0.18203
    site 23:
        -0.81899   -0.35257    0.13119
        -0.24295   -2.48907    0.38096
         0.11730    0.65268   -0.67960
    site 24:
         2.75646   -0.43370   -0.00000
         0.43370    2.75646    0.00000
         0.00000    0.00000    2.33170
    site 25:
         4.36792   -0.67901   -0.00000
         0.67901    4.36792    0.00000
         0.00000    0.00000    3.87438
  Z* charge neutrality: 8.956e-5 e pre-enforcement
```

Its mean ε∞ is 2.6897, and its Born charges differ from the first run's by at most 0.001 e.

The mean of ε∞ is 2.69 ± 0.01. Worked out again, it changes by 0.003 with the field's response from the other k-mesh.

The mean static permittivity is 5.18 ± 0.02. Worked out again, it changes by 0.020 with every frequency raised by 0.07%, as the tests moved the first frozen mode, with its noise added in quadrature; by 0.002 with the field's response from the other k-mesh. In quadrature those give 0.020.

The error bars are numerical, and rounded up. They leave out the functional's own error, which is usually the larger, and all effects of temperature.

```
Our DFT code, HSE06 with spin, ε∞ and the Born charges: 26 atoms (P3 at rest), 3×2×2 k-points, 500 eV, 38 s on one NVIDIA H100 GPU
Our DFT code, HSE06 with spin, ε∞ and the Born charges on the finer mesh: 26 atoms (P3 at rest), 4×3×3 k-points, 500 eV, 88 s on one NVIDIA H100 GPU
```

## Limits

The static value is harmonic, at 0 K and fixed cell shape, and leaves out any conduction by ions or electrons.
